# The search for the structures of MgAlAt5

The nominal charges in MgAlAt5 are Mg +2, Al +3 and At -1. A search relaxed 11474 starts, in cells of up to 56 atoms, and found 801 distinct states, numbered from the lowest. These energies come from the open learned potential PET-MAD (pet-mad-s v1.6.0), an open potential that learned r²SCAN, not from DFT, and are for static structures at zero pressure. They are in meV per atom above the lowest state. A structure is given by its space group, its conventional cell in Å and degrees, and one atom of each site, with its Wyckoff position and fractional coordinates. Wave vectors and meshes refer to the primitive cell that was calculated, which isn't always the one printed. An atom's neighbours are those within 1.2 times the distance of its nearest, with each distance scaled by the two atoms' covalent radii, and any within the sum of those radii.

## The course of the search

Of the states, 16 lie within 5 meV/atom of the lowest, 107 within 10, 371 within 25, 704 within 50 and 801 within 100. After the first search, 3 more lineages each began from starts of their own, and then all were merged. Before the merger the first search ended at +3.8 meV/atom, and the others at +4.1, +4.8 and 0.0. No start reached the lowest state directly: it came from changing or reordering another, so a lower state may well exist. Within 50 meV/atom of it, starts reached 699 states, 467 of them only once and 53 twice. By the Chao1 estimate about 2015 more in that range were missed.

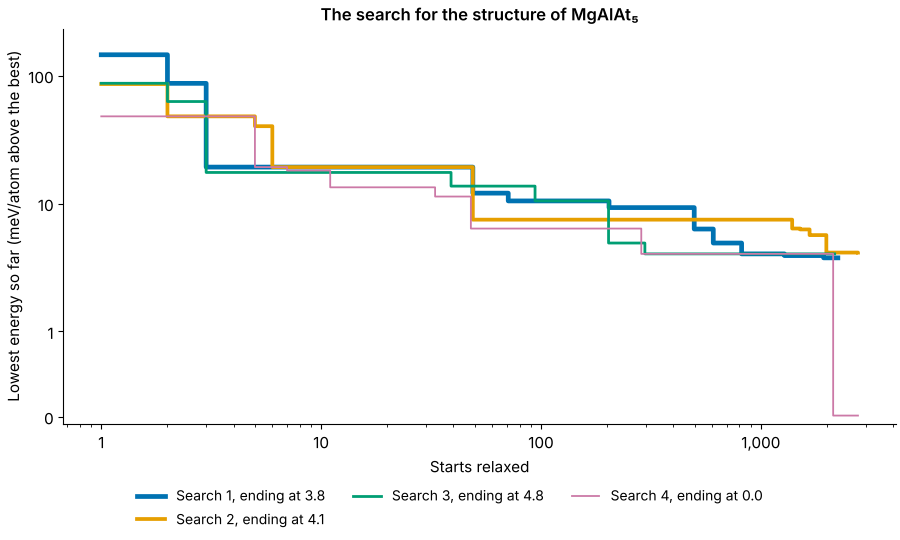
The lowest energy against the number of starts in 4 independent searches, which ended at 3.8, 4.1, 4.8 and 0.0 meV/atom above the lowest state. The curves use each state's final energy, so a curve can fall below the end that its search recorded. They were then merged, and 1,320 more starts, not shown, found nothing lower. The energy axis is linear up to 1 meV/atom and logarithmic above.

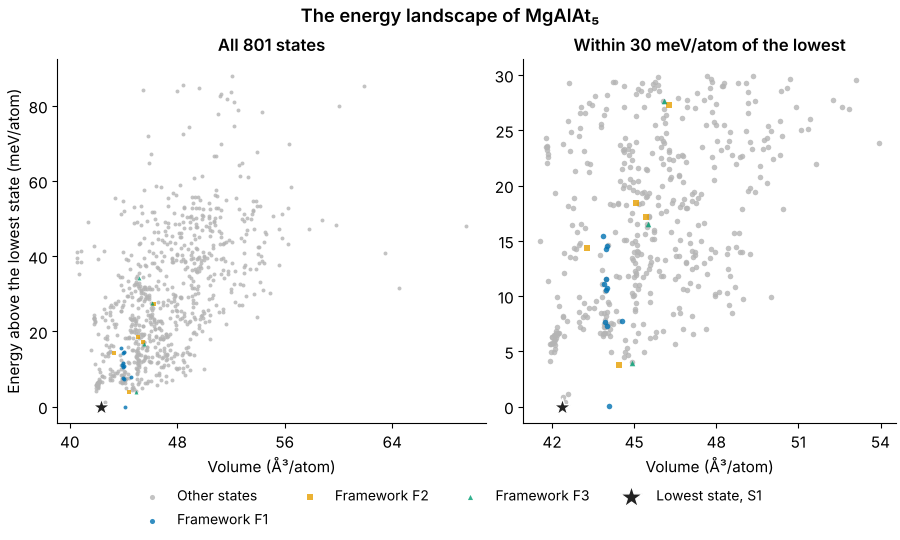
The energy and volume of the 801 states that the search relaxed fully, of which 452 lie within 30 meV/atom of the lowest. The lowest, S1, has space group P1 and 42.35 Å³/atom. Only the lower starts were followed to the end, so high states are under-counted. A framework's colour marks any state that loosely matches its geometry, in a cell of any size.

## The low-lying structures

S1, with 28 atoms in the cell that was calculated:
P1; a 7.493, b 8.733, c 18.299, α 83.1, β 85.9, γ 89.9
Mg 0.001 0.249 0.999
Mg 0.998 0.750 0.000
Mg 0.499 0.000 0.000
Mg 0.499 0.500 0.000
Al 0.211 0.583 0.635
Al 0.790 0.419 0.364
Al 0.712 0.850 0.635
Al 0.290 0.151 0.365
At 0.250 0.635 0.494
At 0.054 0.331 0.699
At 0.652 0.225 0.097
At 0.149 0.976 0.098
At 0.948 0.671 0.302
At 0.849 0.525 0.903
At 0.750 0.363 0.506
At 0.039 0.824 0.697
At 0.447 0.930 0.301
At 0.352 0.274 0.902
At 0.749 0.865 0.494
At 0.538 0.579 0.697
At 0.151 0.475 0.097
At 0.648 0.726 0.098
At 0.460 0.423 0.304
At 0.348 0.774 0.903
At 0.251 0.132 0.506
At 0.555 0.071 0.699
At 0.960 0.176 0.304
At 0.851 0.024 0.902
Mg has 6 At at 3.05–3.09 Å; Al has 4 At at 2.57–2.78 Å.
Volume 42.35 Å³/atom. Energy 0.0 meV/atom.
By those neighbours, the Mg polyhedra share edges with one another and form sheets; the Al polyhedra share corners with one another and form chains. All the bonds between cations and anions together form chains and sheets.

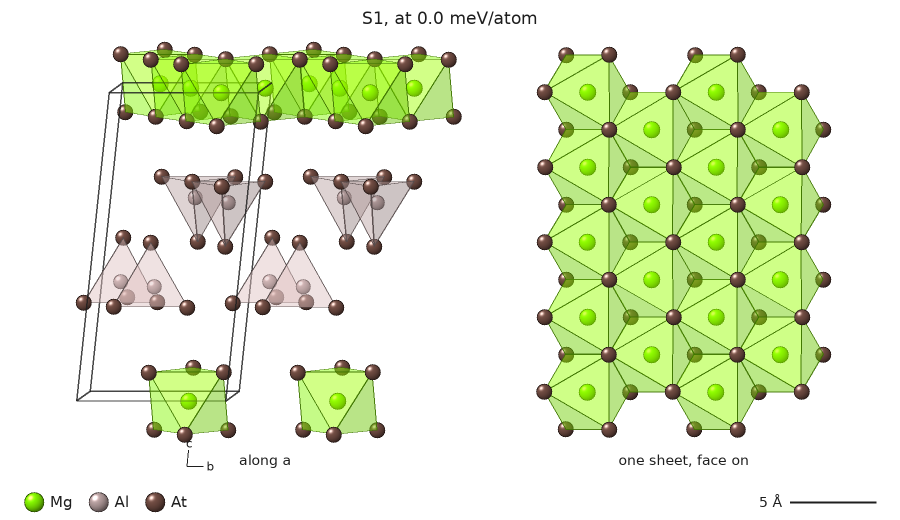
S1, at 0.0 meV/atom, seen along a (left) and as one sheet, face on (right), with its conventional cell outlined. Polyhedra are drawn round Mg and Al.

S2, with 28 atoms in the cell that was calculated:
P1; a 7.749, b 11.432, c 14.965, α 68.6, β 89.9, γ 89.9
Mg 0.408 0.850 0.519
Mg 0.591 0.850 0.019
Mg 0.243 0.180 0.461
Mg 0.756 0.180 0.962
Al 0.408 0.646 0.320
Al 0.589 0.645 0.820
Al 0.930 0.314 0.705
Al 0.071 0.314 0.205
At 0.072 0.940 0.467
At 0.927 0.940 0.967
At 0.571 0.049 0.554
At 0.426 0.050 0.053
At 0.434 0.428 0.468
At 0.563 0.428 0.969
At 0.401 0.610 0.679
At 0.598 0.610 0.179
At 0.103 0.735 0.266
At 0.895 0.734 0.766
At 0.392 0.812 0.867
At 0.605 0.813 0.365
At 0.096 0.131 0.668
At 0.064 0.529 0.063
At 0.927 0.332 0.364
At 0.071 0.332 0.864
At 0.933 0.529 0.562
At 0.903 0.131 0.168
At 0.394 0.232 0.259
At 0.605 0.234 0.759
Mg has 4 or 6 At at 2.80–3.24 Å; Al has 4 At at 2.59–2.72 Å.
Volume 44.09 Å³/atom. Energy 0.0 meV/atom.
By those neighbours, the Mg polyhedra share edges with one another and form isolated groups; no two Al share an anion. All the bonds between cations and anions together form a three-dimensional network.

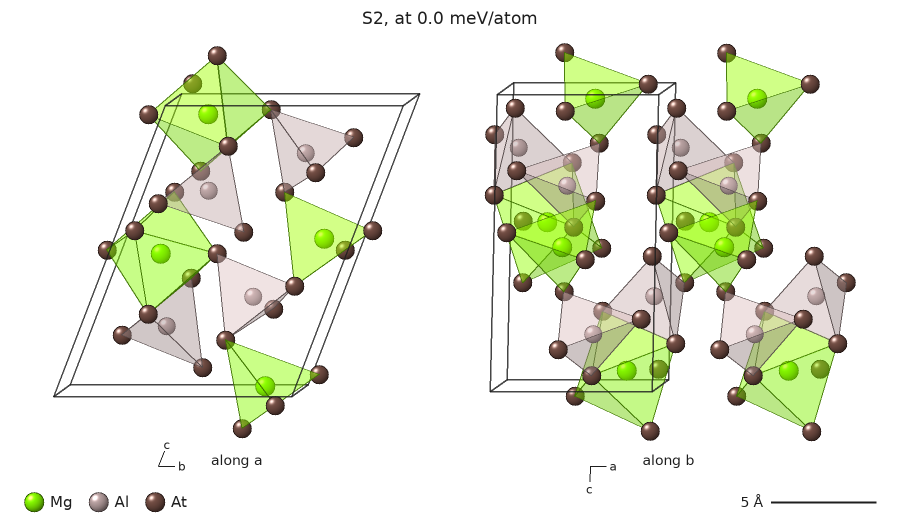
S2, at 0.0 meV/atom, seen along a (left) and along b (right), with its conventional cell outlined. Polyhedra are drawn round Mg and Al.

S3, with 28 atoms in the cell that was calculated:
P1; a 7.490, b 8.735, c 18.682, α 96.8, β 101.5, γ 90.1
Mg 0.009 0.783 0.000
Mg 0.008 0.284 0.000
Mg 0.507 0.034 0.999
Mg 0.511 0.533 0.001
Al 0.504 0.702 0.633
Al 0.840 0.866 0.364
Al 0.004 0.433 0.634
Al 0.340 0.133 0.364
At 0.420 0.649 0.492
At 0.694 0.460 0.694
At 0.390 0.809 0.097
At 0.889 0.058 0.096
At 0.662 0.613 0.300
At 0.128 0.509 0.903
At 0.923 0.921 0.505
At 0.182 0.213 0.697
At 0.162 0.353 0.300
At 0.627 0.757 0.903
At 0.920 0.417 0.493
At 0.193 0.706 0.693
At 0.893 0.558 0.098
At 0.392 0.308 0.097
At 0.148 0.861 0.302
At 0.628 0.259 0.902
At 0.424 0.152 0.505
At 0.680 0.954 0.697
At 0.647 0.106 0.302
At 0.127 0.009 0.901
Mg has 6 At at 3.05–3.10 Å; Al has 4 At at 2.57–2.78 Å.
Volume 42.46 Å³/atom. Energy +0.4 meV/atom.
By those neighbours, the Mg polyhedra share edges with one another and form sheets; the Al polyhedra share corners with one another and form chains. All the bonds between cations and anions together form chains and sheets.

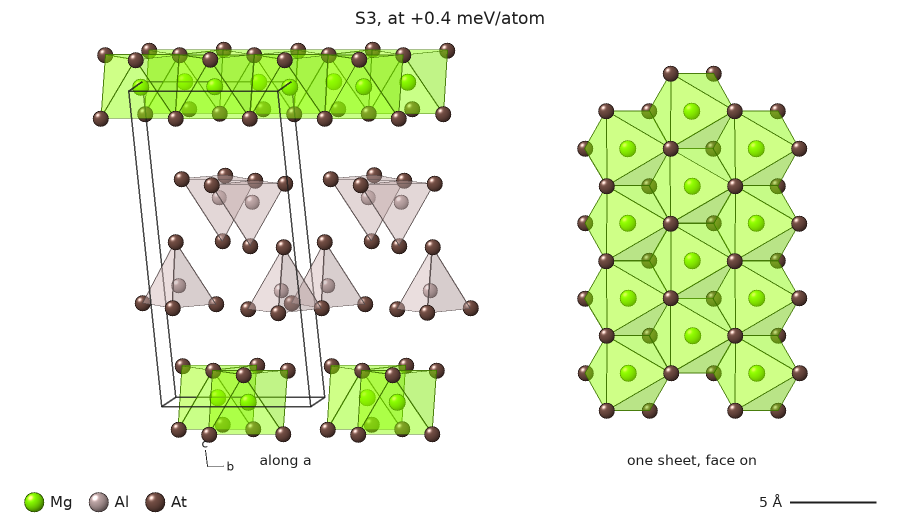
S3, at +0.4 meV/atom, seen along a (left) and as one sheet, face on (right), with its conventional cell outlined. Polyhedra are drawn round Mg and Al.

S4, with 28 atoms in the cell that was calculated:
P1; a 7.490, b 8.737, c 18.652, α 96.7, β 101.5, γ 90.0
Mg 0.027 0.214 0.000
Mg 0.027 0.714 0.000
Mg 0.526 0.964 0.001
Mg 0.528 0.465 0.999
Al 0.858 0.297 0.365
Al 0.494 0.133 0.636
Al 0.359 0.565 0.364
Al 0.993 0.866 0.636
At 0.950 0.351 0.506
At 0.166 0.295 0.302
At 0.310 0.190 0.903
At 0.810 0.941 0.903
At 0.375 0.384 0.698
At 0.242 0.488 0.097
At 0.444 0.078 0.495
At 0.181 0.786 0.301
At 0.877 0.645 0.698
At 0.741 0.240 0.097
At 0.451 0.580 0.505
At 0.666 0.537 0.302
At 0.812 0.441 0.901
At 0.312 0.690 0.902
At 0.864 0.138 0.697
At 0.742 0.738 0.098
At 0.943 0.848 0.494
At 0.681 0.045 0.301
At 0.364 0.890 0.696
At 0.241 0.988 0.098
Mg has 6 At at 3.05–3.09 Å; Al has 4 At at 2.57–2.78 Å.
Volume 42.41 Å³/atom. Energy +0.9 meV/atom.
By those neighbours, the Mg polyhedra share edges with one another and form sheets; the Al polyhedra share corners with one another and form chains. All the bonds between cations and anions together form chains and sheets.

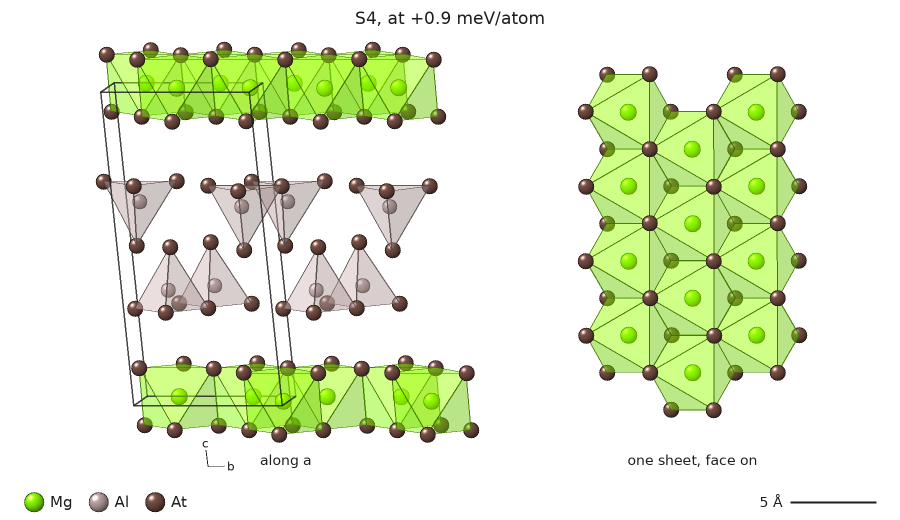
S4, at +0.9 meV/atom, seen along a (left) and as one sheet, face on (right), with its conventional cell outlined. Polyhedra are drawn round Mg and Al.

S5, with 28 atoms in the cell that was calculated:
P1; a 7.496, b 8.732, c 18.393, α 83.1, β 86.2, γ 90.0
Mg 0.998 0.463 0.999
Mg 0.998 0.963 0.999
Mg 0.500 0.713 0.000
Mg 0.496 0.213 0.999
Al 0.258 0.383 0.366
Al 0.744 0.545 0.635
Al 0.757 0.114 0.366
Al 0.243 0.814 0.635
At 0.247 0.327 0.506
At 0.124 0.636 0.303
At 0.680 0.489 0.903
At 0.181 0.737 0.904
At 0.877 0.293 0.699
At 0.815 0.190 0.096
At 0.751 0.599 0.494
At 0.106 0.142 0.305
At 0.378 0.033 0.699
At 0.316 0.438 0.097
At 0.747 0.095 0.507
At 0.607 0.387 0.306
At 0.181 0.238 0.902
At 0.682 0.988 0.902
At 0.395 0.543 0.696
At 0.315 0.939 0.097
At 0.250 0.829 0.495
At 0.622 0.894 0.303
At 0.894 0.785 0.697
At 0.815 0.689 0.098
Mg has 6 At at 3.05–3.09 Å; Al has 4 At at 2.57–2.78 Å.
Volume 42.59 Å³/atom. Energy +1.2 meV/atom.
By those neighbours, the Mg polyhedra share edges with one another and form sheets; the Al polyhedra share corners with one another and form chains. All the bonds between cations and anions together form chains and sheets.

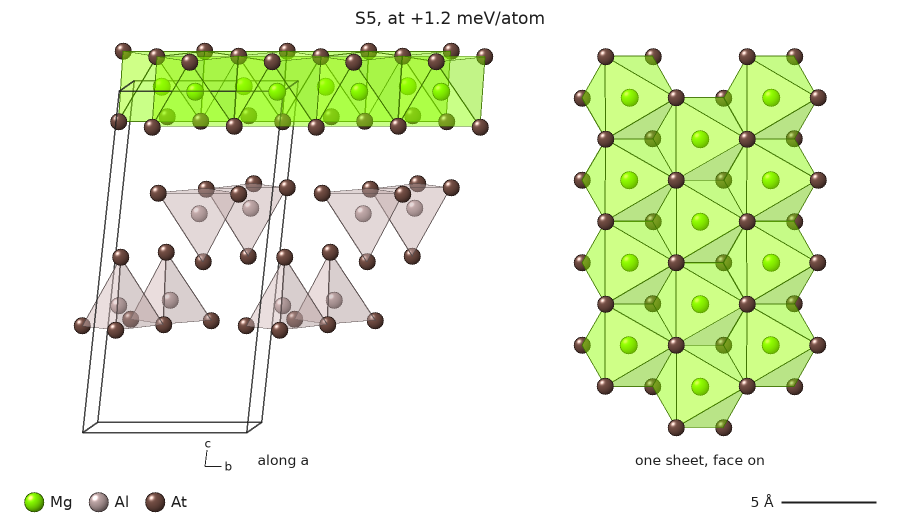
S5, at +1.2 meV/atom, seen along a (left) and as one sheet, face on (right), with its conventional cell outlined. Polyhedra are drawn round Mg and Al.

S6, with 28 atoms in the cell that was calculated:
P1; a 7.864, b 11.015, c 15.022, α 73.0, β 90.0, γ 90.0
Mg 0.046 0.341 0.533
Mg 0.452 0.340 0.033
Mg 0.950 0.702 0.454
Mg 0.551 0.700 0.955
Al 0.178 0.179 0.355
Al 0.318 0.179 0.855
Al 0.818 0.863 0.632
Al 0.679 0.863 0.132
At 0.745 0.481 0.554
At 0.754 0.480 0.055
At 0.251 0.561 0.432
At 0.248 0.561 0.933
At 0.177 0.961 0.315
At 0.151 0.360 0.729
At 0.328 0.157 0.520
At 0.166 0.158 0.020
At 0.869 0.270 0.369
At 0.627 0.271 0.869
At 0.319 0.961 0.815
At 0.345 0.359 0.229
At 0.821 0.081 0.672
At 0.676 0.081 0.172
At 0.666 0.884 0.467
At 0.829 0.885 0.967
At 0.126 0.770 0.619
At 0.371 0.770 0.118
At 0.849 0.684 0.257
At 0.648 0.684 0.757
Mg has 5 or 6 At at 2.89–3.48 Å (uncounted ones from 3.49); Al has 4 At at 2.64–2.70 Å.
Volume 44.44 Å³/atom. Energy +3.8 meV/atom.
By those neighbours, the Mg polyhedra share edges with one another and form isolated groups; no two Al share an anion. All the bonds between cations and anions together form a three-dimensional network.

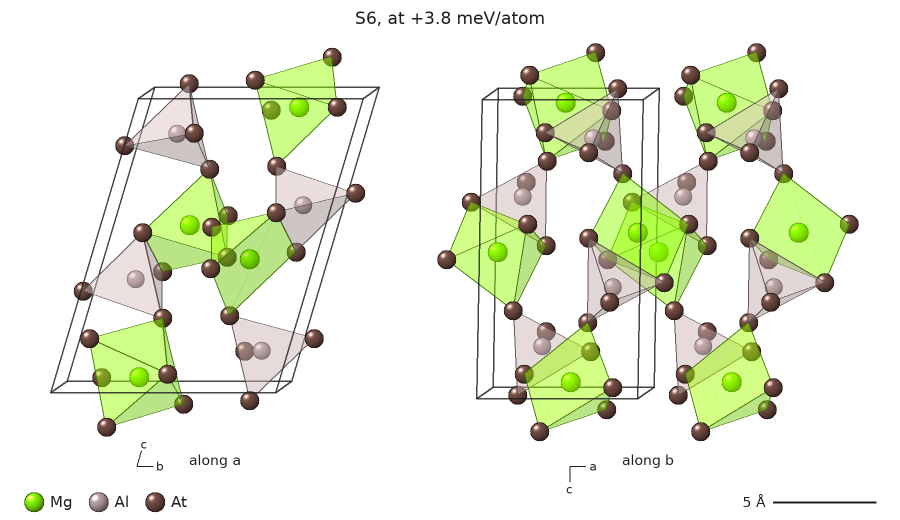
S6, at +3.8 meV/atom, seen along a (left) and along b (right), with its conventional cell outlined. Polyhedra are drawn round Mg and Al.

S7, with 28 atoms in the cell that was calculated:
P1; a 11.179, b 11.194, c 12.644, α 103.4, β 105.7, γ 115.7
Mg 0.262 0.451 0.938
Mg 0.239 0.549 0.564
Mg 0.515 0.326 0.064
Mg 0.986 0.675 0.439
Al 0.460 0.417 0.451
Al 0.039 0.583 0.048
Al 0.966 0.009 0.548
Al 0.534 0.991 0.951
At 0.572 0.573 0.000
At 0.928 0.427 0.500
At 0.209 0.281 0.670
At 0.778 0.001 0.981
At 0.182 0.335 0.331
At 0.942 0.367 0.841
At 0.974 0.898 0.341
At 0.495 0.149 0.830
At 0.481 0.204 0.482
At 0.889 0.461 0.170
At 0.004 0.852 0.669
At 0.527 0.101 0.159
At 0.611 0.539 0.330
At 0.017 0.795 0.015
At 0.721 0.998 0.517
At 0.290 0.720 0.830
At 0.558 0.632 0.660
At 0.318 0.665 0.169
At 0.205 0.204 0.000
At 0.295 0.795 0.500
Mg has 5 or 6 At at 2.90–3.48 Å (uncounted ones from 3.49); Al has 4 At at 2.60–2.73 Å.
Volume 44.92 Å³/atom. Energy +3.9 meV/atom.
By those neighbours, the Mg polyhedra share corners and edges with one another and form chains; no two Al share an anion. All the bonds between cations and anions together form a three-dimensional network.

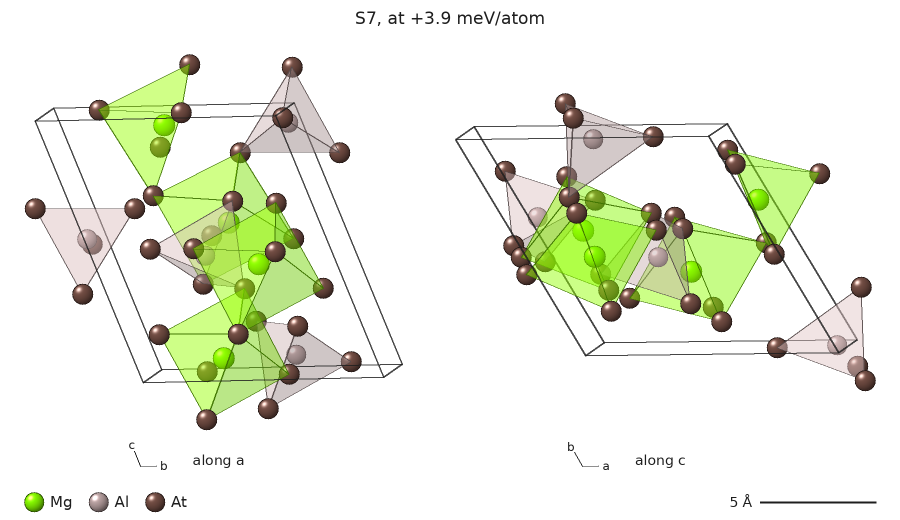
S7, at +3.9 meV/atom, seen along a (left) and along c (right), with its conventional cell outlined. Polyhedra are drawn round Mg and Al.

S8, with 28 atoms in the cell that was calculated:
P1; a 8.771, b 11.062, c 13.640, α 108.1, β 90.0, γ 90.1
Mg 0.726 0.177 0.540
Mg 0.274 0.177 0.041
Mg 0.779 0.812 0.448
Mg 0.218 0.814 0.949
Al 0.506 0.345 0.375
Al 0.495 0.344 0.875
Al 0.981 0.644 0.704
Al 0.019 0.644 0.204
At 0.999 0.021 0.506
At 0.000 0.023 0.008
At 0.506 0.968 0.489
At 0.493 0.968 0.988
At 0.509 0.583 0.370
At 0.488 0.582 0.870
At 0.485 0.375 0.577
At 0.519 0.373 0.077
At 0.750 0.203 0.306
At 0.251 0.202 0.807
At 0.747 0.224 0.783
At 0.254 0.225 0.284
At 0.004 0.406 0.580
At 0.999 0.407 0.080
At 0.029 0.618 0.392
At 0.970 0.618 0.892
At 0.739 0.769 0.668
At 0.261 0.771 0.169
At 0.768 0.779 0.203
At 0.232 0.779 0.703
Mg has 6 At at 2.90–3.44 Å; Al has 4 At at 2.64–2.68 Å.
Volume 44.92 Å³/atom. Energy +4.0 meV/atom.
By those neighbours, the Mg polyhedra share edges with one another and form isolated groups; no two Al share an anion. All the bonds between cations and anions together form a three-dimensional network.

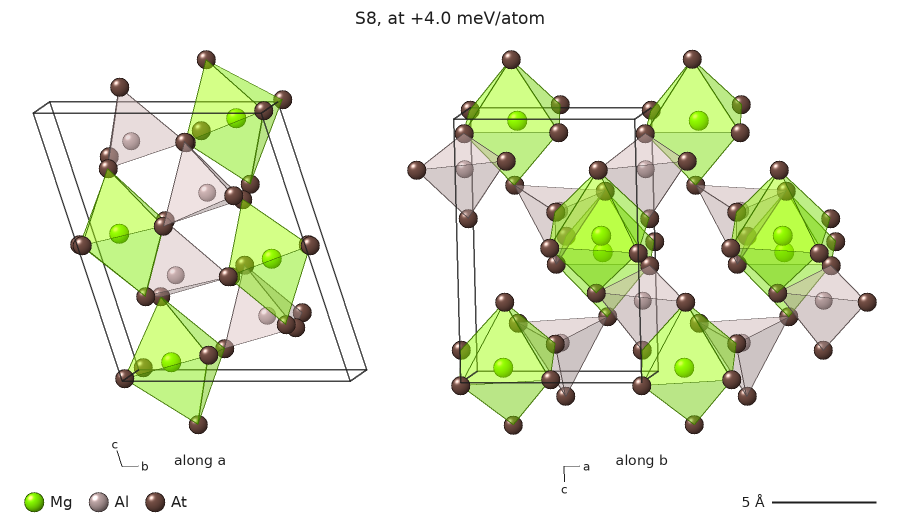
S8, at +4.0 meV/atom, seen along a (left) and along b (right), with its conventional cell outlined. Polyhedra are drawn round Mg and Al.

S9, with 14 atoms in the cell that was calculated:
P1; a 4.328, b 7.525, c 18.212, α 85.6, β 83.2, γ 90.0
Mg 0.878 0.781 0.241
Mg 0.378 0.281 0.241
Al 0.200 0.524 0.603
Al 0.562 0.034 0.880
At 0.130 0.526 0.745
At 0.228 0.222 0.542
At 0.927 0.132 0.145
At 0.429 0.635 0.141
At 0.528 0.337 0.940
At 0.828 0.429 0.338
At 0.634 0.026 0.738
At 0.730 0.723 0.544
At 0.032 0.836 0.939
At 0.326 0.926 0.342
Mg has 6 At at 3.04–3.11 Å; Al has 4 At at 2.57–2.80 Å.
Volume 41.94 Å³/atom. Energy +4.1 meV/atom.
By those neighbours, the Mg polyhedra share edges with one another and form sheets; the Al polyhedra share corners with one another and form chains. All the bonds between cations and anions together form chains and sheets.

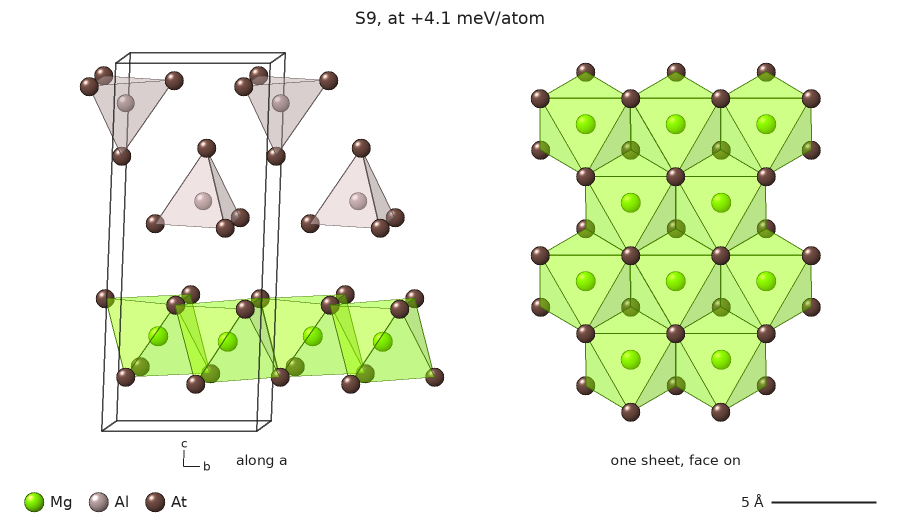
S9, at +4.1 meV/atom, seen along a (left) and as one sheet, face on (right), with its conventional cell outlined. Polyhedra are drawn round Mg and Al.

S10, with 28 atoms in the cell that was calculated:
P1; a 8.716, b 11.064, c 13.741, α 70.6, β 89.6, γ 89.9
Mg 0.015 0.316 0.543
Mg 0.480 0.317 0.043
Mg 0.980 0.685 0.456
Mg 0.522 0.685 0.957
Al 0.239 0.146 0.384
Al 0.261 0.150 0.884
Al 0.757 0.853 0.615
Al 0.743 0.852 0.115
At 0.750 0.480 0.514
At 0.748 0.478 0.014
At 0.245 0.520 0.486
At 0.252 0.523 0.987
At 0.256 0.907 0.381
At 0.254 0.911 0.881
At 0.256 0.112 0.586
At 0.238 0.115 0.086
At 0.982 0.277 0.319
At 0.519 0.281 0.820
At 0.017 0.281 0.789
At 0.482 0.280 0.289
At 0.741 0.091 0.621
At 0.753 0.091 0.119
At 0.740 0.889 0.413
At 0.769 0.883 0.915
At 0.012 0.721 0.680
At 0.486 0.720 0.181
At 0.985 0.718 0.212
At 0.515 0.718 0.712
Mg has 6 At at 2.88–3.36 Å; Al has 4 At at 2.65–2.68 Å.
Volume 44.65 Å³/atom. Energy +4.5 meV/atom.
By those neighbours, the Mg polyhedra share edges with one another and form isolated groups; no two Al share an anion. All the bonds between cations and anions together form a three-dimensional network.

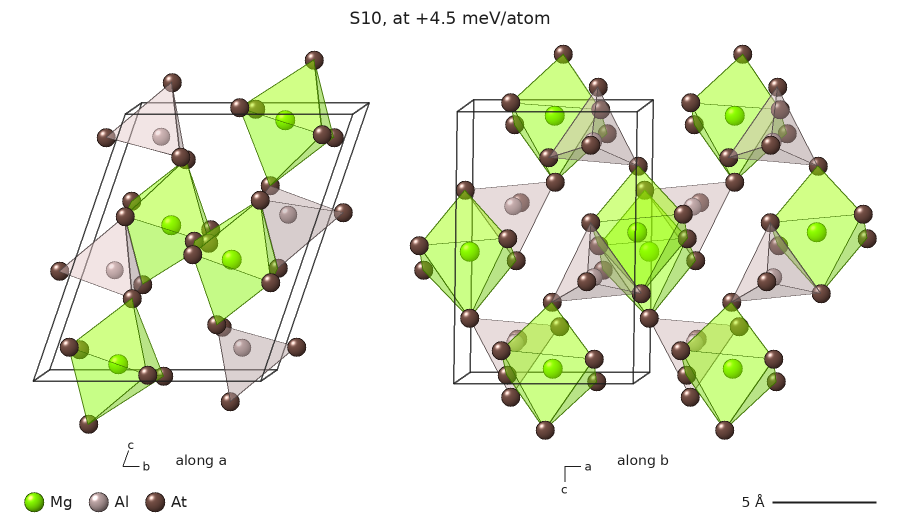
S10, at +4.5 meV/atom, seen along a (left) and along b (right), with its conventional cell outlined. Polyhedra are drawn round Mg and Al.

S11, with 56 atoms in the cell that was calculated:
P1; a 11.021, b 13.629, c 17.520, α 90.0, β 90.0, γ 72.3
Mg 0.176 0.454 0.643
Mg 0.177 0.953 0.868
Mg 0.810 0.553 0.617
Mg 0.812 0.054 0.894
Mg 0.172 0.458 0.143
Mg 0.173 0.957 0.368
Mg 0.808 0.554 0.117
Mg 0.809 0.053 0.395
Al 0.344 0.717 0.747
Al 0.344 0.217 0.764
Al 0.644 0.293 0.515
Al 0.644 0.794 0.995
Al 0.341 0.624 0.253
Al 0.340 0.123 0.257
Al 0.640 0.295 0.014
Al 0.639 0.794 0.497
At 0.020 0.501 0.507
At 0.021 0.000 0.005
At 0.967 0.508 0.753
At 0.969 0.009 0.758
At 0.582 0.594 0.752
At 0.582 0.095 0.759
At 0.204 0.687 0.631
At 0.203 0.187 0.880
At 0.372 0.906 0.743
At 0.371 0.406 0.768
At 0.223 0.213 0.633
At 0.222 0.712 0.878
At 0.406 0.417 0.507
At 0.407 0.919 0.001
At 0.780 0.323 0.633
At 0.782 0.824 0.878
At 0.613 0.106 0.519
At 0.613 0.607 0.992
At 0.767 0.797 0.626
At 0.767 0.297 0.885
At 0.017 0.496 0.006
At 0.018 0.994 0.505
At 0.964 0.511 0.253
At 0.964 0.010 0.258
At 0.580 0.630 0.252
At 0.578 0.129 0.260
At 0.201 0.693 0.130
At 0.200 0.191 0.380
At 0.368 0.922 0.244
At 0.370 0.422 0.264
At 0.219 0.216 0.132
At 0.220 0.715 0.378
At 0.402 0.417 0.005
At 0.401 0.917 0.505
At 0.768 0.331 0.134
At 0.769 0.830 0.377
At 0.617 0.105 0.020
At 0.616 0.605 0.491
At 0.773 0.798 0.123
At 0.774 0.297 0.388
Mg has 6 At at 2.90–3.42 Å; Al has 4 At at 2.64–2.68 Å.
Volume 44.77 Å³/atom. Energy +4.7 meV/atom.
By those neighbours, the Mg polyhedra share edges with one another and form isolated groups; no two Al share an anion. All the bonds between cations and anions together form a three-dimensional network.

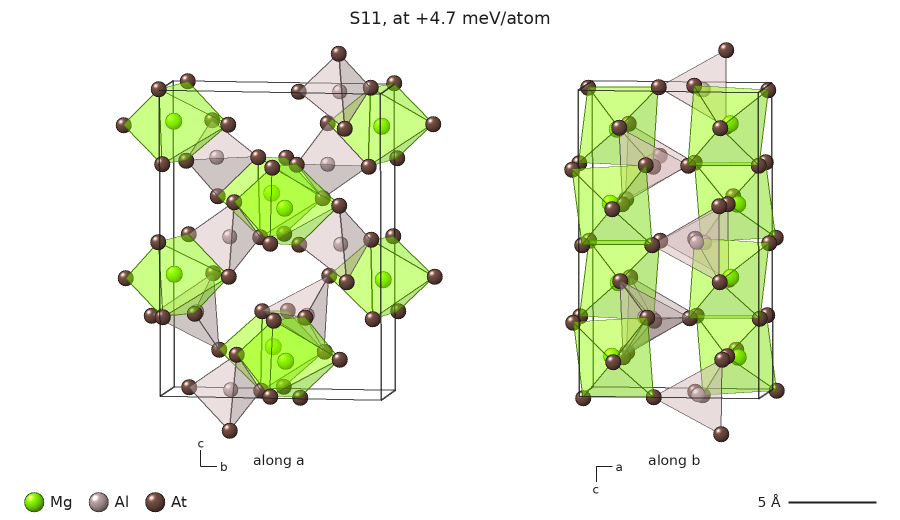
S11, at +4.7 meV/atom, seen along a (left) and along b (right), with its conventional cell outlined. Polyhedra are drawn round Mg and Al.

S12, with 14 atoms in the cell that was calculated:
P1; a 4.332, b 7.387, c 19.632, α 81.8, β 83.7, γ 90.0
Mg 0.994 0.987 0.010
Mg 0.494 0.486 0.011
Al 0.169 0.552 0.663
Al 0.817 0.441 0.359
At 0.165 0.197 0.678
At 0.631 0.662 0.737
At 0.760 0.246 0.480
At 0.042 0.686 0.919
At 0.355 0.328 0.285
At 0.448 0.788 0.103
At 0.829 0.795 0.344
At 0.947 0.286 0.103
At 0.542 0.186 0.917
At 0.231 0.743 0.542
Mg has 6 At at 3.04–3.07 Å; Al has 4 At at 2.57–2.80 Å.
Volume 44.15 Å³/atom. Energy +4.9 meV/atom.
By those neighbours, the Mg polyhedra share edges with one another and form sheets; the Al polyhedra share corners with one another and form chains. All the bonds between cations and anions together form chains and sheets.

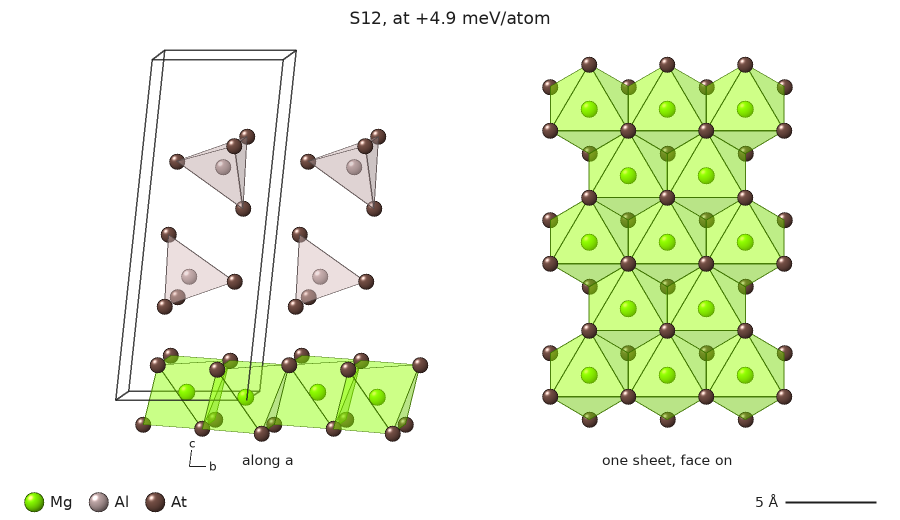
S12, at +4.9 meV/atom, seen along a (left) and as one sheet, face on (right), with its conventional cell outlined. Polyhedra are drawn round Mg and Al.

S13, with 28 atoms in the cell that was calculated:
P1; a 11.547, b 11.548, c 11.556, α 116.2, β 106.1, γ 106.3
Mg 0.095 0.764 0.565
Mg 0.802 0.332 0.238
Mg 0.199 0.434 0.529
Mg 0.906 0.471 0.670
Al 0.197 0.300 0.890
Al 0.590 0.896 0.700
Al 0.411 0.110 0.307
Al 0.805 0.694 0.104
At 0.095 0.517 0.320
At 0.196 0.679 0.774
At 0.904 0.225 0.422
At 0.804 0.579 0.484
At 0.699 0.413 0.017
At 0.301 0.317 0.713
At 0.499 0.620 0.629
At 0.603 0.287 0.588
At 0.203 0.179 0.273
At 0.991 0.370 0.869
At 0.384 0.476 0.161
At 0.685 0.908 0.524
At 0.009 0.879 0.379
At 0.094 0.023 0.821
At 0.501 0.130 0.122
At 0.314 0.838 0.223
At 0.905 0.727 0.928
At 0.797 0.071 0.976
At 0.396 0.984 0.682
At 0.616 0.776 0.090
Mg has 6 At at 3.00–3.16 Å; Al has 4 At at 2.60–2.72 Å.
Volume 41.96 Å³/atom. Energy +4.9 meV/atom.
By those neighbours, the Mg polyhedra share edges with one another and form isolated groups; no two Al share an anion. All the bonds between cations and anions together form a three-dimensional network.

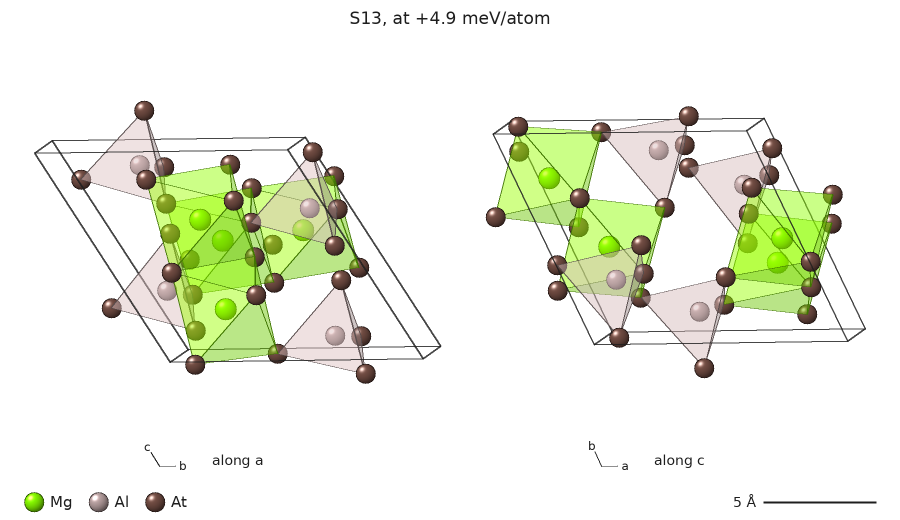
S13, at +4.9 meV/atom, seen along a (left) and along c (right), with its conventional cell outlined. Polyhedra are drawn round Mg and Al.

S14, with 28 atoms in the cell that was calculated:
P1; a 8.618, b 11.489, c 13.707, α 69.3, β 90.0, γ 89.5
Mg 0.797 0.835 0.539
Mg 0.204 0.830 0.040
Mg 0.706 0.182 0.451
Mg 0.298 0.176 0.952
Al 0.969 0.667 0.283
Al 0.028 0.664 0.783
Al 0.531 0.345 0.710
Al 0.471 0.346 0.209
At 0.501 0.966 0.497
At 0.500 0.959 0.997
At 0.002 0.050 0.494
At 0.002 0.049 0.995
At 0.953 0.439 0.421
At 0.047 0.437 0.922
At 0.764 0.826 0.313
At 0.228 0.825 0.812
At 0.929 0.657 0.092
At 0.065 0.655 0.593
At 0.742 0.758 0.779
At 0.254 0.759 0.280
At 0.544 0.573 0.573
At 0.451 0.572 0.069
At 0.736 0.186 0.680
At 0.272 0.183 0.181
At 0.569 0.351 0.901
At 0.433 0.358 0.399
At 0.757 0.252 0.212
At 0.247 0.250 0.712
Mg has 5 At at 2.90–3.17 Å; Al has 4 At at 2.63–2.68 Å.
Volume 45.35 Å³/atom. Energy +4.9 meV/atom.
By those neighbours, the Mg polyhedra share edges with one another and form isolated groups; no two Al share an anion. All the bonds between cations and anions together form sheets.

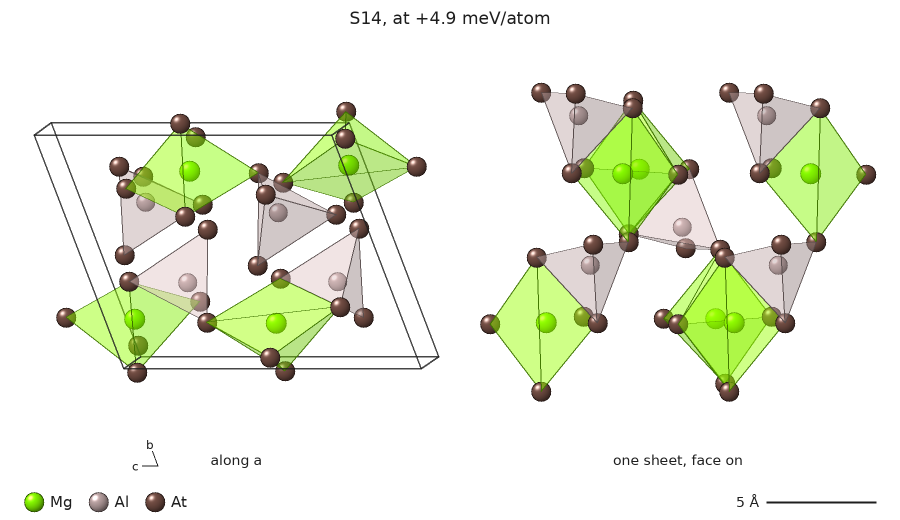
S14, at +4.9 meV/atom, seen along a (left) and as one sheet, face on (right), with its conventional cell outlined. Polyhedra are drawn round Mg and Al.

S15, with 14 atoms in the cell that was calculated:
P1; a 4.323, b 7.533, c 18.253, α 86.0, β 83.3, γ 89.9
Mg 0.698 0.834 0.596
Mg 0.199 0.333 0.595
Al 0.885 0.206 0.235
Al 0.524 0.754 0.957
At 0.956 0.270 0.094
At 0.855 0.881 0.294
At 0.649 0.151 0.696
At 0.151 0.649 0.692
At 0.551 0.449 0.899
At 0.748 0.515 0.496
At 0.453 0.769 0.098
At 0.356 0.381 0.295
At 0.054 0.950 0.898
At 0.247 0.016 0.499
Mg has 6 At at 3.04–3.11 Å; Al has 4 At at 2.57–2.80 Å.
Volume 42.06 Å³/atom. Energy +5.0 meV/atom.
By those neighbours, the Mg polyhedra share edges with one another and form sheets; the Al polyhedra share corners with one another and form chains. All the bonds between cations and anions together form chains and sheets.

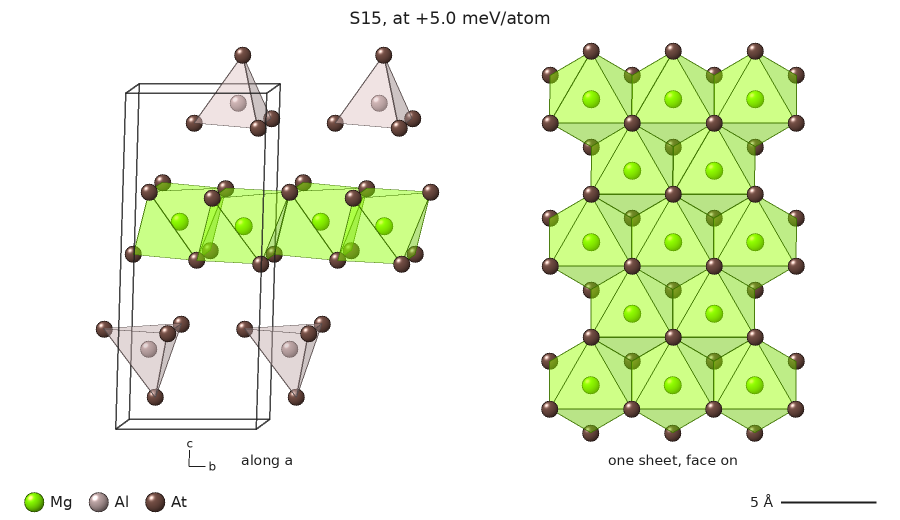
S15, at +5.0 meV/atom, seen along a (left) and as one sheet, face on (right), with its conventional cell outlined. Polyhedra are drawn round Mg and Al.

S16, with 28 atoms in the cell that was calculated:
P1; a 8.746, b 10.982, c 13.645, α 107.4, β 90.1, γ 90.0
Mg 0.723 0.823 0.454
Mg 0.276 0.821 0.953
Mg 0.776 0.189 0.556
Mg 0.223 0.188 0.055
Al 0.520 0.655 0.717
Al 0.480 0.655 0.217
Al 0.980 0.355 0.291
Al 0.020 0.355 0.791
At 0.996 0.980 0.500
At 0.003 0.979 0.001
At 0.502 0.032 0.507
At 0.496 0.031 0.007
At 0.511 0.418 0.592
At 0.493 0.417 0.093
At 0.752 0.796 0.685
At 0.248 0.794 0.185
At 0.529 0.627 0.905
At 0.471 0.628 0.405
At 0.743 0.777 0.212
At 0.257 0.777 0.712
At 0.991 0.594 0.414
At 0.008 0.594 0.914
At 0.749 0.215 0.322
At 0.252 0.216 0.822
At 0.972 0.383 0.103
At 0.030 0.383 0.603
At 0.757 0.233 0.796
At 0.243 0.233 0.296
Mg has 6 At at 2.90–3.37 Å; Al has 4 At at 2.65–2.68 Å.
Volume 44.66 Å³/atom. Energy +5.0 meV/atom.
By those neighbours, the Mg polyhedra share edges with one another and form isolated groups; no two Al share an anion. All the bonds between cations and anions together form a three-dimensional network.

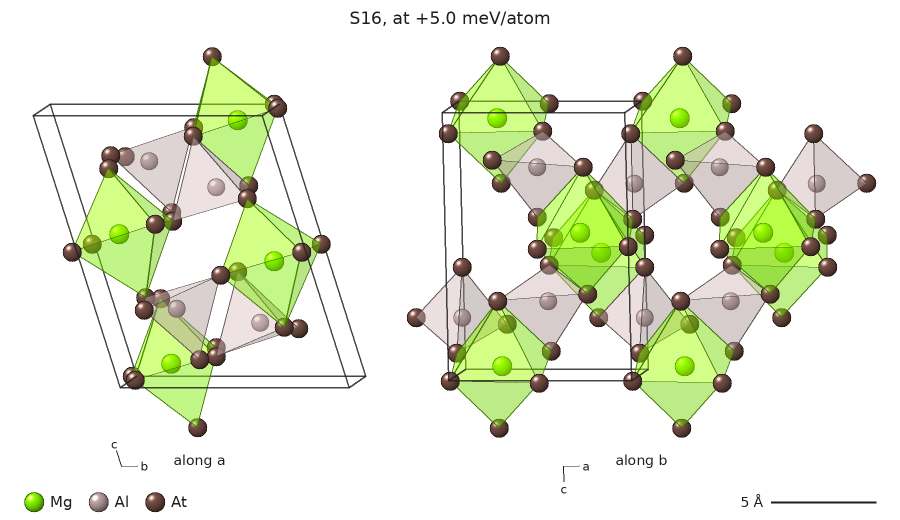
S16, at +5.0 meV/atom, seen along a (left) and along b (right), with its conventional cell outlined. Polyhedra are drawn round Mg and Al.

S17, with 14 atoms in the cell that was calculated:
P1; a 4.325, b 7.524, c 18.295, α 85.9, β 83.2, γ 90.0
Mg 0.500 0.500 0.000
Mg 0.000 0.000 0.000
Al 0.182 0.757 0.638
Al 0.818 0.244 0.362
At 0.253 0.748 0.497
At 0.147 0.060 0.699
At 0.951 0.317 0.098
At 0.451 0.817 0.098
At 0.848 0.943 0.301
At 0.049 0.682 0.902
At 0.749 0.248 0.503
At 0.653 0.559 0.696
At 0.349 0.443 0.304
At 0.548 0.183 0.902
Mg has 6 At at 3.06–3.08 Å; Al has 4 At at 2.57–2.80 Å.
Volume 42.12 Å³/atom. Energy +5.2 meV/atom.
By those neighbours, the Mg polyhedra share edges with one another and form sheets; the Al polyhedra share corners with one another and form chains. All the bonds between cations and anions together form chains and sheets.

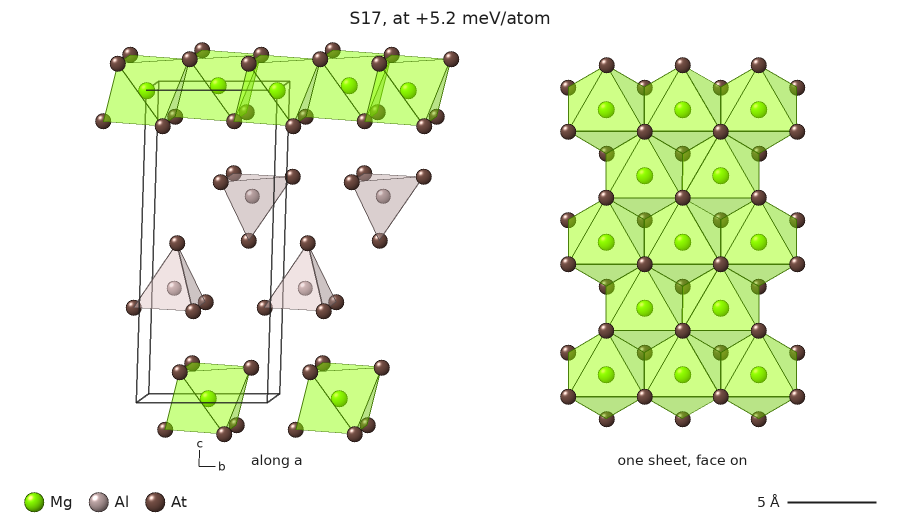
S17, at +5.2 meV/atom, seen along a (left) and as one sheet, face on (right), with its conventional cell outlined. Polyhedra are drawn round Mg and Al.

S18, with 28 atoms in the cell that was calculated:
P1; a 7.491, b 8.735, c 19.299, α 83.5, β 86.5, γ 89.9
Mg 0.661 0.750 0.014
Mg 0.664 0.249 0.013
Mg 0.163 0.499 0.013
Mg 0.161 0.000 0.014
Al 0.217 0.590 0.617
Al 0.787 0.421 0.362
Al 0.717 0.856 0.617
Al 0.287 0.152 0.362
At 0.249 0.639 0.483
At 0.065 0.340 0.680
At 0.315 0.726 0.107
At 0.814 0.476 0.106
At 0.943 0.672 0.302
At 0.510 0.022 0.922
At 0.750 0.368 0.495
At 0.047 0.833 0.675
At 0.441 0.931 0.301
At 0.011 0.772 0.922
At 0.749 0.871 0.484
At 0.546 0.586 0.675
At 0.815 0.976 0.107
At 0.315 0.228 0.106
At 0.456 0.424 0.304
At 0.011 0.272 0.922
At 0.251 0.136 0.496
At 0.565 0.076 0.680
At 0.956 0.178 0.304
At 0.511 0.522 0.921
Mg has 6 At at 3.05–3.10 Å; Al has 4 At at 2.57–2.78 Å.
Volume 44.73 Å³/atom. Energy +5.3 meV/atom.
By those neighbours, the Mg polyhedra share edges with one another and form sheets; the Al polyhedra share corners with one another and form chains. All the bonds between cations and anions together form chains and sheets.

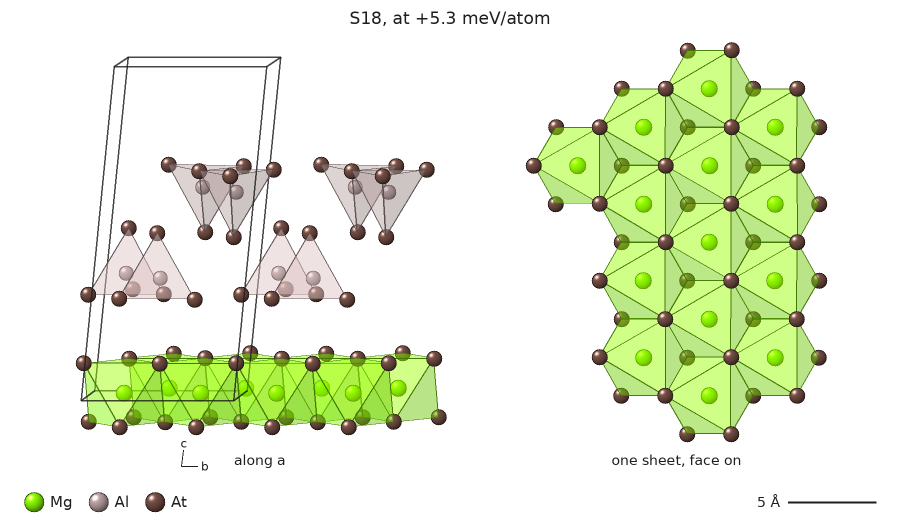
S18, at +5.3 meV/atom, seen along a (left) and as one sheet, face on (right), with its conventional cell outlined. Polyhedra are drawn round Mg and Al.

S19, with 14 atoms in the cell that was calculated:
P1; a 4.322, b 7.529, c 18.619, α 78.5, β 83.4, γ 89.9
Mg 0.951 0.491 0.098
Mg 0.451 0.991 0.098
Al 0.772 0.342 0.459
Al 0.132 0.645 0.734
At 0.699 0.241 0.600
At 0.799 0.686 0.399
At 0.499 0.372 0.002
At 0.001 0.876 0.999
At 0.101 0.302 0.795
At 0.402 0.610 0.194
At 0.206 0.744 0.593
At 0.301 0.182 0.401
At 0.604 0.804 0.793
At 0.900 0.107 0.198
Mg has 6 At at 3.04–3.11 Å; Al has 4 At at 2.57–2.80 Å.
Volume 42.11 Å³/atom. Energy +5.6 meV/atom.

S20, with 14 atoms in the cell that was calculated:
P1; a 4.329, b 7.526, c 18.195, α 94.2, β 96.8, γ 90.1
Mg 0.111 0.203 0.611
Mg 0.610 0.703 0.611
Al 0.788 0.459 0.972
Al 0.428 0.944 0.250
At 0.862 0.450 0.114
At 0.759 0.763 0.912
At 0.063 0.853 0.514
At 0.561 0.350 0.510
At 0.462 0.642 0.310
At 0.159 0.552 0.707
At 0.359 0.950 0.108
At 0.259 0.262 0.913
At 0.958 0.144 0.308
At 0.661 0.055 0.711
Mg has 6 At at 3.04–3.11 Å; Al has 4 At at 2.57–2.80 Å.
Volume 41.93 Å³/atom. Energy +5.7 meV/atom.

S21, with 14 atoms in the cell that was calculated:
P1; a 4.328, b 7.529, c 18.193, α 97.6, β 90.2, γ 90.0
Mg 0.384 0.877 0.000
Mg 0.884 0.383 0.999
Al 0.879 0.804 0.361
Al 0.380 0.458 0.638
At 0.882 0.882 0.503
At 0.883 0.472 0.300
At 0.882 0.684 0.902
At 0.382 0.182 0.901
At 0.381 0.792 0.698
At 0.385 0.577 0.097
At 0.379 0.380 0.497
At 0.380 0.973 0.302
At 0.881 0.289 0.697
At 0.885 0.079 0.099
Mg has 6 At at 3.04–3.11 Å; Al has 4 At at 2.57–2.80 Å.
Volume 41.98 Å³/atom. Energy +5.7 meV/atom.

S22, with 56 atoms in the cell that was calculated:
P1; a 11.289, b 11.346, c 20.537, α 89.0, β 85.0, γ 83.6
Mg 0.655 0.535 0.000
Mg 0.028 0.412 0.999
Mg 0.906 0.783 0.001
Mg 0.278 0.661 0.000
Mg 0.155 0.035 0.000
Mg 0.528 0.912 0.999
Mg 0.406 0.283 0.001
Mg 0.778 0.161 0.000
Al 0.785 0.600 0.343
Al 0.856 0.389 0.683
Al 0.080 0.808 0.316
Al 0.151 0.598 0.655
Al 0.285 0.100 0.343
Al 0.356 0.889 0.683
Al 0.581 0.308 0.316
Al 0.651 0.098 0.655
At 0.673 0.690 0.449
At 0.955 0.431 0.356
At 0.876 0.580 0.912
At 0.002 0.204 0.911
At 0.691 0.541 0.738
At 0.808 0.368 0.086
At 0.881 0.385 0.558
At 0.617 0.531 0.264
At 0.072 0.415 0.733
At 0.182 0.243 0.087
At 0.052 0.814 0.441
At 0.246 0.655 0.262
At 0.126 0.828 0.914
At 0.253 0.453 0.912
At 0.979 0.765 0.642
At 0.058 0.616 0.087
At 0.262 0.508 0.548
At 0.865 0.782 0.265
At 0.382 0.885 0.557
At 0.432 0.493 0.088
At 0.174 0.190 0.449
At 0.456 0.931 0.356
At 0.376 0.080 0.912
At 0.502 0.703 0.911
At 0.319 0.666 0.734
At 0.308 0.868 0.086
At 0.190 0.041 0.738
At 0.117 0.031 0.264
At 0.572 0.915 0.734
At 0.682 0.743 0.087
At 0.552 0.313 0.441
At 0.746 0.155 0.261
At 0.626 0.328 0.914
At 0.753 0.953 0.912
At 0.479 0.266 0.642
At 0.558 0.116 0.087
At 0.761 0.008 0.549
At 0.365 0.282 0.265
At 0.819 0.166 0.734
At 0.932 0.993 0.088
Mg has 6 At at 3.02–3.12 Å; Al has 4 At at 2.57–2.78 Å.
Volume 46.50 Å³/atom. Energy +5.7 meV/atom.

S23, with 28 atoms in the cell that was calculated:
P1; a 4.326, b 7.528, c 36.203, α 92.1, β 93.4, γ 90.0
Mg 0.883 0.173 0.305
Mg 0.383 0.674 0.305
Mg 0.137 0.264 0.806
Mg 0.637 0.759 0.806
Al 0.469 0.395 0.485
Al 0.291 0.949 0.125
Al 0.725 0.489 0.987
Al 0.039 0.917 0.625
At 0.762 0.468 0.058
At 0.455 0.705 0.456
At 0.860 0.832 0.257
At 0.359 0.330 0.255
At 0.311 0.641 0.156
At 0.908 0.514 0.353
At 0.258 0.968 0.054
At 0.955 0.204 0.455
At 0.806 0.144 0.154
At 0.409 0.017 0.355
At 0.508 0.363 0.556
At 0.710 0.797 0.957
At 0.113 0.920 0.758
At 0.613 0.419 0.756
At 0.555 0.735 0.654
At 0.162 0.603 0.855
At 0.006 0.864 0.554
At 0.212 0.296 0.957
At 0.055 0.238 0.654
At 0.662 0.105 0.856
Mg has 6 At at 3.04–3.11 Å; Al has 4 At at 2.57–2.80 Å.
Volume 42.00 Å³/atom. Energy +5.7 meV/atom.

S24, with 14 atoms in the cell that was calculated:
P1; a 4.324, b 7.526, c 18.613, α 78.4, β 83.4, γ 90.0
Mg 0.158 0.727 0.786
Mg 0.657 0.226 0.784
Al 0.839 0.094 0.424
Al 0.477 0.736 0.144
At 0.310 0.877 0.483
At 0.810 0.382 0.481
At 0.413 0.620 0.285
At 0.207 0.443 0.687
At 0.008 0.581 0.084
At 0.609 0.511 0.884
At 0.506 0.081 0.087
At 0.110 0.013 0.881
At 0.707 0.940 0.687
At 0.913 0.122 0.283
Mg has 6 At at 3.04–3.10 Å; Al has 4 At at 2.57–2.80 Å.
Volume 42.08 Å³/atom. Energy +5.8 meV/atom.

S25, with 56 atoms in the cell that was calculated:
P1; a 8.789, b 13.637, c 22.107, α 107.8, β 90.2, γ 90.0
Mg 0.726 0.049 0.589
Mg 0.273 0.549 0.589
Mg 0.781 0.460 0.907
Mg 0.218 0.959 0.907
Mg 0.727 0.549 0.089
Mg 0.275 0.049 0.089
Mg 0.781 0.960 0.407
Mg 0.217 0.460 0.408
Al 0.504 0.298 0.673
Al 0.493 0.797 0.672
Al 0.979 0.120 0.823
Al 0.017 0.620 0.823
Al 0.506 0.798 0.173
Al 0.494 0.298 0.173
Al 0.980 0.620 0.323
Al 0.017 0.121 0.323
At 0.999 0.005 0.512
At 0.999 0.503 0.512
At 0.507 0.496 0.985
At 0.493 0.997 0.984
At 0.509 0.422 0.792
At 0.488 0.923 0.791
At 0.482 0.111 0.687
At 0.516 0.611 0.688
At 0.749 0.295 0.602
At 0.248 0.793 0.602
At 0.744 0.830 0.613
At 0.253 0.331 0.613
At 0.001 0.125 0.704
At 0.995 0.625 0.704
At 0.031 0.419 0.811
At 0.966 0.918 0.810
At 0.739 0.219 0.886
At 0.260 0.719 0.885
At 0.767 0.687 0.891
At 0.231 0.186 0.890
At 0.000 0.505 0.012
At 0.000 0.003 0.012
At 0.507 0.997 0.484
At 0.493 0.497 0.485
At 0.510 0.923 0.292
At 0.488 0.423 0.291
At 0.484 0.611 0.187
At 0.517 0.111 0.188
At 0.751 0.795 0.102
At 0.249 0.293 0.102
At 0.745 0.331 0.113
At 0.255 0.831 0.113
At 0.003 0.625 0.204
At 0.997 0.125 0.204
At 0.032 0.919 0.311
At 0.967 0.419 0.311
At 0.739 0.720 0.386
At 0.260 0.220 0.385
At 0.767 0.187 0.391
At 0.232 0.686 0.390
Mg has 6 At at 2.90–3.47 Å; Al has 4 At at 2.65–2.68 Å.
Volume 45.05 Å³/atom. Energy +6.0 meV/atom.

S26, with 14 atoms in the cell that was calculated:
P1; a 4.323, b 7.531, c 18.292, α 82.0, β 90.0, γ 90.0
Mg 0.000 0.490 0.194
Mg 0.501 0.986 0.195
Al 0.497 0.171 0.555
Al 0.999 0.641 0.832
At 0.497 0.879 0.495
At 0.998 0.379 0.496
At 0.004 0.657 0.691
At 0.000 0.189 0.095
At 0.499 0.433 0.890
At 0.500 0.689 0.097
At 0.001 0.935 0.892
At 0.000 0.788 0.293
At 0.499 0.288 0.291
At 0.504 0.155 0.696
Mg has 6 At at 3.05–3.10 Å; Al has 4 At at 2.57–2.80 Å.
Volume 42.11 Å³/atom. Energy +6.0 meV/atom.

S27, with 14 atoms in the cell that was calculated:
P1; a 4.325, b 7.528, c 18.258, α 97.7, β 90.1, γ 90.0
Mg 0.070 0.318 0.806
Mg 0.570 0.815 0.807
Al 0.069 0.893 0.444
Al 0.570 0.241 0.167
At 0.069 0.226 0.504
At 0.570 0.722 0.502
At 0.572 0.318 0.309
At 0.071 0.680 0.905
At 0.071 0.410 0.109
At 0.572 0.182 0.903
At 0.574 0.909 0.106
At 0.070 0.950 0.709
At 0.569 0.452 0.707
At 0.068 0.816 0.303
Mg has 6 At at 3.06–3.08 Å; Al has 4 At at 2.57–2.80 Å.
Volume 42.08 Å³/atom. Energy +6.0 meV/atom.

S28, with 56 atoms in the cell that was calculated:
P1; a 11.068, b 16.213, c 16.348, α 64.8, β 73.6, γ 73.5
Mg 0.313 0.264 0.279
Mg 0.314 0.782 0.260
Mg 0.686 0.738 0.719
Mg 0.686 0.218 0.740
Mg 0.315 0.764 0.780
Mg 0.318 0.283 0.760
Mg 0.684 0.238 0.219
Mg 0.682 0.717 0.240
Al 0.145 0.072 0.313
Al 0.151 0.312 0.572
Al 0.856 0.928 0.686
Al 0.849 0.686 0.428
Al 0.147 0.572 0.813
Al 0.148 0.812 0.072
Al 0.854 0.428 0.186
Al 0.853 0.186 0.928
At 0.481 0.882 0.634
At 0.475 0.632 0.381
At 0.518 0.119 0.366
At 0.525 0.368 0.620
At 0.906 0.062 0.319
At 0.912 0.315 0.567
At 0.110 0.165 0.421
At 0.113 0.925 0.161
At 0.280 0.667 0.653
At 0.283 0.151 0.668
At 0.282 0.386 0.402
At 0.279 0.902 0.386
At 0.094 0.939 0.680
At 0.089 0.684 0.433
At 0.890 0.835 0.577
At 0.887 0.073 0.840
At 0.722 0.334 0.346
At 0.716 0.847 0.333
At 0.719 0.614 0.598
At 0.721 0.098 0.614
At 0.479 0.382 0.133
At 0.479 0.133 0.881
At 0.520 0.620 0.866
At 0.521 0.867 0.120
At 0.909 0.561 0.819
At 0.909 0.815 0.067
At 0.112 0.665 0.922
At 0.118 0.426 0.660
At 0.277 0.167 0.152
At 0.280 0.651 0.168
At 0.281 0.886 0.903
At 0.282 0.402 0.886
At 0.092 0.439 0.180
At 0.092 0.184 0.934
At 0.888 0.336 0.077
At 0.882 0.572 0.341
At 0.724 0.834 0.847
At 0.720 0.347 0.833
At 0.720 0.113 0.097
At 0.718 0.598 0.115
Mg has 6 At at 2.89–3.36 Å; Al has 4 At at 2.65–2.67 Å.
Volume 44.65 Å³/atom. Energy +6.0 meV/atom.

S29, with 56 atoms in the cell that was calculated:
P1; a 7.451, b 8.704, c 39.587, α 95.7, β 92.9, γ 90.0
Mg 0.972 0.722 0.474
Mg 0.028 0.269 0.013
Mg 0.471 0.971 0.473
Mg 0.475 0.472 0.474
Mg 0.026 0.770 0.012
Mg 0.973 0.222 0.474
Mg 0.527 0.019 0.012
Mg 0.527 0.519 0.013
Al 0.778 0.407 0.305
Al 0.215 0.583 0.181
Al 0.277 0.139 0.306
Al 0.715 0.853 0.181
Al 0.832 0.453 0.847
Al 0.138 0.546 0.670
Al 0.333 0.185 0.846
Al 0.638 0.844 0.710
At 0.747 0.361 0.240
At 0.934 0.656 0.335
At 0.370 0.789 0.057
At 0.873 0.039 0.058
At 0.058 0.334 0.152
At 0.128 0.452 0.429
At 0.246 0.633 0.246
At 0.945 0.161 0.334
At 0.560 0.076 0.152
At 0.625 0.701 0.428
At 0.247 0.131 0.240
At 0.446 0.408 0.334
At 0.871 0.540 0.058
At 0.374 0.289 0.058
At 0.549 0.581 0.153
At 0.629 0.203 0.429
At 0.746 0.864 0.246
At 0.433 0.915 0.335
At 0.049 0.831 0.153
At 0.124 0.951 0.428
At 0.807 0.411 0.782
At 0.991 0.703 0.875
At 0.317 0.743 0.519
At 0.817 0.991 0.519
At 0.971 0.308 0.688
At 0.182 0.498 0.968
At 0.397 0.615 0.722
At 0.999 0.202 0.873
At 0.460 0.056 0.681
At 0.679 0.750 0.967
At 0.307 0.170 0.780
At 0.498 0.456 0.875
At 0.819 0.493 0.519
At 0.318 0.240 0.519
At 0.296 0.534 0.613
At 0.683 0.249 0.968
At 0.817 0.899 0.767
At 0.491 0.959 0.873
At 0.887 0.771 0.661
At 0.180 0.000 0.967
Mg has 6 At at 3.04–3.08 Å; Al has 4 At at 2.57–2.78 Å.
Volume 45.56 Å³/atom. Energy +6.2 meV/atom.

S99, with 14 atoms in the cell that was calculated:
P1; a 7.918, b 8.397, c 10.498, α 102.8, β 111.3, γ 90.5
Mg 0.494 0.010 0.316
Mg 0.506 0.991 0.684
Al 0.243 0.716 0.837
Al 0.757 0.285 0.163
At 0.575 0.752 0.475
At 0.980 0.549 0.299
At 0.424 0.248 0.524
At 0.021 0.451 0.702
At 0.820 0.188 0.921
At 0.180 0.812 0.079
At 0.146 0.957 0.697
At 0.408 0.303 0.117
At 0.854 0.043 0.302
At 0.591 0.695 0.882
Mg has 4 At at 2.84–2.96 Å; Al has 4 At at 2.60–2.71 Å.
Volume 45.07 Å³/atom. Energy +9.4 meV/atom.
By those neighbours, the Mg polyhedra share edges with one another and form isolated groups; no two Al share an anion. All the bonds between cations and anions together form chains.

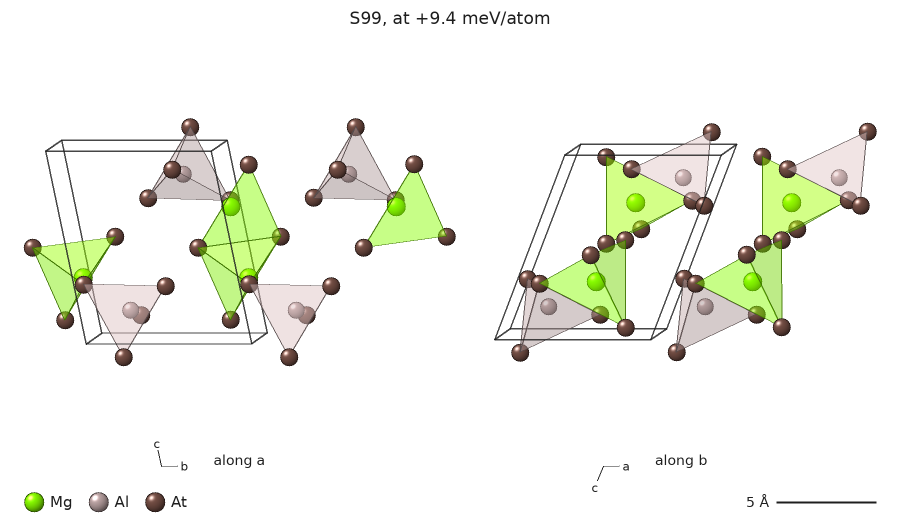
S99, at +9.4 meV/atom, seen along a (left) and along b (right), with its conventional cell outlined. Polyhedra are drawn round Mg and Al.

S108, with 28 atoms in the cell that was calculated:
P1; a 8.671, b 10.814, c 14.332, α 90.0, β 90.0, γ 91.8
Mg 0.375 0.893 0.433
Mg 0.873 0.394 0.066
Mg 0.627 0.107 0.567
Mg 0.126 0.607 0.934
Al 0.837 0.324 0.328
Al 0.336 0.823 0.172
Al 0.162 0.676 0.672
Al 0.663 0.176 0.828
At 0.902 0.626 0.766
At 0.403 0.125 0.735
At 0.597 0.875 0.265
At 0.097 0.375 0.235
At 0.243 0.995 0.062
At 0.742 0.496 0.437
At 0.254 0.504 0.561
At 0.758 0.004 0.937
At 0.616 0.391 0.915
At 0.117 0.891 0.586
At 0.385 0.610 0.085
At 0.885 0.110 0.415
At 0.637 0.273 0.187
At 0.136 0.774 0.313
At 0.365 0.723 0.813
At 0.863 0.228 0.687
At 0.385 0.163 0.434
At 0.884 0.663 0.067
At 0.617 0.837 0.566
At 0.115 0.337 0.934
Mg has 5 At at 2.91–3.12 Å; Al has 4 At at 2.59–2.71 Å.
Volume 47.97 Å³/atom. Energy +10.0 meV/atom.
By those neighbours, the Mg polyhedra share edges with one another and form isolated groups; no two Al share an anion. All the bonds between cations and anions together form sheets.

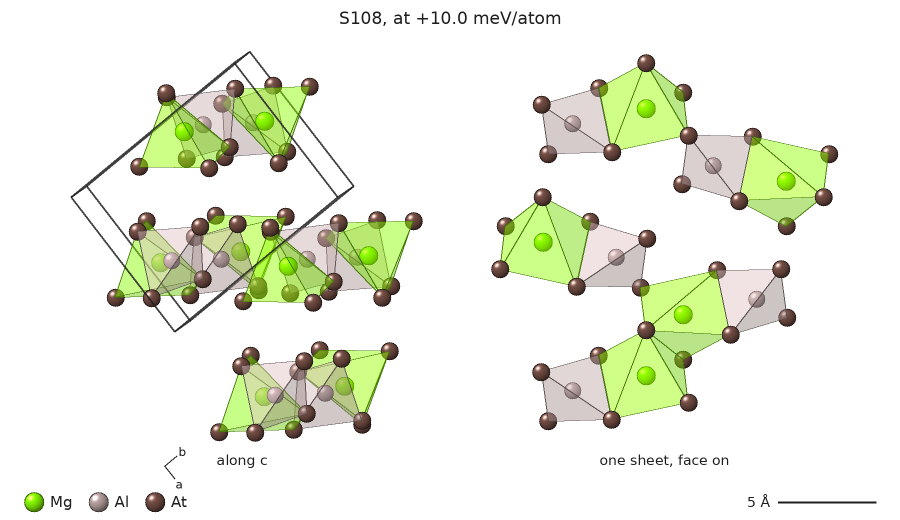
S108, at +10.0 meV/atom, seen along c (left) and as one sheet, face on (right), with its conventional cell outlined. Polyhedra are drawn round Mg and Al.

The lowest state's formation energy from the elements is -0.613 eV per atom. It lies at +16.7 meV/atom against the lowest mixture of the competing phases that were tried. At 0 K in this potential, MgAlAt5 is unstable against decomposition into MgAt2 and MgAl2At8.
